# Phonon polaritons: Hg2Ge3Ru3Pb4F44, polymorph F1

The nominal charges in Hg2Ge3Ru3Pb4F44 are Hg +2, Ge +4, Ru +4, Pb +4 and F -1.

The state of this polymorph that was run is F2-1.

The modes are from r²SCAN+rVV10 with a Hubbard U of 3.43 eV on Ru, and the response to a field from HSE06, in our DFT code. The log of the vibrations tells of the spins and the U.

Light and a polar vibration of the same frequency mix into a phonon polariton. Its wave vector is k = 2πν√ε(ν), where ε(ν) is ε∞ plus each mode's S/(ν₀² − ν²). The strengths S follow from the Born charges and the modes, and are printed in the log of the infrared spectrum.

With ε∞ of 2.811, 2.716 and 2.840 along x, y and z, and without damping, these give the following. A dash marks a negative permittivity, at which no wave travels. Only the diagonal is used, which is approximate in a crystal of this low symmetry.

| cm⁻¹ | ε xx | ε yy | ε zz | k/2π along x, y, z's fields (cm⁻¹) |
| --- | --- | --- | --- | --- |
| 10.4 | 9.71 | 10.74 | 12.23 | 32 34 36 |
| 20.4 | 10.18 | 12.07 | 13.61 | 65 71 75 |
| 30.4 | 12.54 | 30.35 | 16.02 | 108 167 122 |
| 40.4 | 6.82 | 8.39 | 18.52 | 105 117 174 |
| 50.4 | 13.19 | 12.27 | 20.76 | 183 177 230 |
| 60.4 | 6.26 | -8.37 | -16.47 | 151 – – |
| 70.4 | 38.90 | 69.14 | 41.10 | 439 585 451 |
| 80.4 | 13.18 | 21.30 | 8.82 | 292 371 239 |
| 90.4 | -2.49 | -6.91 | 4.23 | – – 186 |
| 100.4 | -7.08 | -17.45 | 5.08 | – – 226 |
| 110.4 | 22.18 | 6.72 | 11.20 | 520 286 369 |
| 120.4 | 7.38 | 3.66 | 5.52 | 327 230 283 |
| 130.4 | -9.01 | 1.93 | -10.77 | – 181 – |
| 140.4 | 2.73 | -0.71 | 6.31 | 232 – 353 |
| 150.4 | 4.40 | 0.32 | 0.57 | 315 85 113 |
| 160.4 | 1.08 | 0.38 | 1.45 | 166 99 193 |
| 170.4 | -2.94 | 0.73 | 4.29 | – 145 353 |
| 180.4 | 6.61 | 2.65 | 19.30 | 464 294 792 |
| 190.4 | -24.31 | 1.73 | -0.64 | – 251 – |
| 200.4 | -1.78 | 7.45 | 3.26 | – 547 362 |
| 210.4 | 3.12 | 3.85 | 4.73 | 371 413 458 |
| 220.4 | -4.15 | -34.60 | -123.32 | – – – |
| 230.4 | 10.99 | 2.92 | 3.55 | 764 394 434 |
| 240.4 | -11.97 | 2.23 | 4.36 | – 359 502 |
| 250.4 | -1.27 | 3.42 | 3.24 | – 463 450 |
| 260.4 | -0.84 | 4.19 | -5.19 | – 533 – |
| 270.4 | 1.76 | 4.49 | 3.61 | 359 573 514 |
| 280.4 | 3.30 | 3.98 | 2.86 | 509 560 474 |
| 290.4 | 30.72 | 7.43 | 13.22 | 1610 791 1056 |
| 300.4 | -28.80 | -0.22 | -26.65 | – – – |
| 310.4 | 5.74 | 5.51 | 3.78 | 744 729 604 |
| 320.4 | 15.30 | 4.41 | 186.59 | 1253 673 4377 |
| 330.4 | 16.04 | 42.74 | 1.77 | 1323 2160 439 |
| 340.4 | 3.74 | 2.78 | 2.30 | 658 568 516 |
| 350.4 | -1.93 | 5.83 | 6.29 | – 846 879 |
| 360.4 | 1.57 | -17.87 | -7.72 | 451 – – |
| 370.4 | 2.99 | 3.75 | 3.99 | 640 717 739 |
| 380.4 | 3.35 | 3.45 | 7.06 | 696 706 1011 |
| 390.4 | 4.39 | 8.20 | -3.11 | 818 1118 – |
| 400.4 | 3.24 | 0.07 | 2.48 | 721 105 630 |
| 410.4 | 4.20 | 3.19 | 5.41 | 841 733 955 |
| 420.4 | 3.27 | 0.01 | -4.43 | 760 50 – |
| 430.4 | 4.86 | 2.68 | 1.97 | 949 705 604 |
| 440.4 | 75.24 | 3.53 | 27.33 | 3820 827 2302 |
| 450.4 | 7.54 | 11.48 | 5.01 | 1237 1526 1008 |
| 460.4 | 12.36 | 11.08 | 4.13 | 1619 1533 936 |
| 470.4 | 19.74 | 2.06 | 3.51 | 2090 675 881 |
| 480.4 | 4.62 | 4.28 | 4.04 | 1032 994 965 |
| 490.4 | 4.85 | 5.36 | 4.71 | 1080 1135 1064 |
| 500.4 | 21.39 | 5.52 | 3.71 | 2314 1176 964 |
| 510.4 | 2.03 | 2.94 | 5.77 | 727 876 1226 |
| 520.4 | 2.75 | 3.17 | 1.30 | 863 926 593 |
| 530.4 | 4.09 | 3.99 | 4.41 | 1072 1060 1114 |
| 540.4 | 7.84 | 6.07 | 10.30 | 1513 1332 1734 |
| 550.4 | -0.58 | -2.45 | -2.43 | – – – |
| 560.4 | 4.58 | 4.38 | 3.69 | 1200 1172 1077 |
| 570.4 | 6.26 | 1.35 | -6.98 | 1427 664 – |
| 580.4 | -79.57 | -5.53 | -2.35 | – – – |
| 590.4 | 620.71 | 64.09 | 43.14 | 14709 4727 3878 |
| 600.4 | -0.35 | 7.19 | 4.01 | – 1610 1202 |
| 610.4 | 13.75 | 32.71 | 7.86 | 2263 3491 1711 |
| 620.4 | -8.60 | 0.35 | 1.07 | – 369 642 |
| 630.4 | 2.06 | -0.75 | 6.13 | 905 – 1561 |
| 640.4 | -4.67 | -1.93 | -2.65 | – – – |
| 650.4 | -2.14 | 0.45 | 4.00 | – 435 1300 |
| 660.4 | -0.53 | 2.33 | -1.37 | – 1007 – |
| 670.4 | 0.25 | -0.85 | 1.28 | 338 – 757 |
| 680.4 | 2.58 | 2.12 | 3.28 | 1094 990 1232 |
| 690.4 | -12.81 | -32.12 | -51.06 | – – – |
| 700.4 | 0.54 | -0.21 | -2.97 | 515 – – |
| 710.4 | -0.31 | 0.89 | -1.03 | – 670 – |
| 720.4 | 1.40 | 3.07 | 0.81 | 853 1262 647 |
| 730.4 | 0.80 | 0.61 | 0.59 | 652 570 561 |
| 740.4 | 1.19 | 3.80 | 1.07 | 809 1444 764 |
| 750.4 | 1.29 | -0.23 | 1.30 | 854 – 857 |
| 760.4 | 1.47 | 0.71 | 1.59 | 922 641 959 |
| 770.4 | 1.71 | 1.04 | 2.13 | 1008 786 1124 |
| 780.4 | 0.82 | 1.23 | -0.64 | 706 867 – |
| 790.4 | 1.48 | 1.38 | 1.18 | 963 928 860 |
| 800.4 | 1.61 | 1.49 | 1.45 | 1017 976 965 |
| 810.4 | 1.70 | 1.58 | 1.59 | 1055 1017 1023 |
| 820.4 | 1.76 | 1.65 | 1.69 | 1089 1054 1067 |
| 830.4 | 1.82 | 1.71 | 1.77 | 1119 1087 1105 |
| 840.4 | 1.87 | 1.77 | 1.83 | 1148 1118 1138 |
| 850.4 | 1.91 | 1.82 | 1.89 | 1175 1147 1169 |
| 860.4 | 1.95 | 1.86 | 1.94 | 1201 1175 1198 |
| 870.4 | 1.98 | 1.90 | 1.98 | 1226 1201 1225 |
| 880.4 | 2.02 | 1.94 | 2.02 | 1250 1227 1251 |
| 890.4 | 2.05 | 1.97 | 2.05 | 1274 1251 1276 |
| 900.4 | 2.08 | 2.01 | 2.09 | 1297 1275 1301 |
| 910.4 | 2.10 | 2.03 | 2.12 | 1320 1298 1325 |
| 920.4 | 2.13 | 2.06 | 2.14 | 1343 1321 1348 |
| 930.4 | 2.15 | 2.08 | 2.17 | 1365 1343 1370 |
| 940.4 | 2.17 | 2.11 | 2.19 | 1386 1365 1393 |
| 950.4 | 2.19 | 2.13 | 2.22 | 1408 1387 1415 |
| 960.4 | 2.21 | 2.15 | 2.24 | 1429 1408 1436 |
| 970.4 | 2.23 | 2.17 | 2.26 | 1450 1429 1458 |

Where some of the whole tensor's principal values are negative and others positive the crystal is hyperbolic, and guides light on cones. These are the ranges over which the number of negative values stays the same, leaving out those narrower than 3 cm⁻¹:

| From (cm⁻¹) | To (cm⁻¹) | Signs |
| --- | --- | --- |
| 88 | 91 | one principal value negative |
| 139 | 143 | one principal value negative |
| 169 | 173 | one principal value negative |
| 182 | 189 | one principal value negative |
| 197 | 201 | one principal value negative |
| 248 | 254 | one principal value negative |
| 254 | 258 | one principal value negative |
| 348 | 352 | one principal value negative |
| 360 | 364 | one principal value negative |
| 387 | 393 | one principal value negative |
| 394 | 402 | one principal value negative |
| 417 | 427 | one principal value negative |
| 441 | 444 | one principal value negative |
| 462 | 468 | one principal value negative |
| 494 | 498 | one principal value negative |
| 502 | 509 | one principal value negative |
| 516 | 520 | one principal value negative |
| 545 | 549 | one principal value negative |
| 551 | 556 | one principal value negative |
| 569 | 573 | one principal value negative |
| 585 | 602 | one principal value negative |
| 606 | 611 | one principal value negative |
| 617 | 621 | two negative |
| 622 | 628 | two negative |
| 628 | 636 | one principal value negative |
| 639 | 644 | two negative |
| 645 | 650 | two negative |
| 651 | 655 | one principal value negative |
| 655 | 659 | two negative |
| 660 | 666 | one principal value negative |
| 666 | 671 | two negative |
| 671 | 680 | one principal value negative |
| 692 | 696 | one principal value negative |
| 698 | 709 | one principal value negative |
| 709 | 719 | one principal value negative |
| 724 | 730 | one principal value negative |
| 743 | 752 | one principal value negative |
| 778 | 782 | one principal value negative |

A flat face binds a surface polariton near where ε rises through −1, and a small sphere resonates where it rises through −2. Taking each axis as if it were isotropic, and leaving out crossings that lie within 1 cm⁻¹ of a mode with strength along that axis:

| Axis | ε = −1 (cm⁻¹) | ε = −2 (cm⁻¹) |
| --- | --- | --- |
| x | 91, 101, 171, 174, 193, 203, 236, 251, 313, 351, 442, 464, 473, 506, 547, 550, 600, 613, 627, 643, 656, 693 | 90, 101, 171, 174, 192, 202, 236, 249, 313, 350, 442, 464, 472, 505, 547, 550, 599, 612, 625, 643, 651, 692 |
| y | 34, 69, 76, 83, 94, 119, 140, 147, 150, 157, 362, 399, 420, 465, 495, 503, 551, 575, 620, 630, 642, 647, 670, 694, 698, 727, 748 | 34, 68, 76, 83, 94, 138, 146, 362, 398, 419, 465, 495, 551, 575, 620, 629, 638, 640, 669, 693, 697, 726, 746 |
| z | 48, 61, 87, 107, 119, 158, 188, 392, 423, 519, 547, 551, 572, 588, 592, 607, 642, 661, 693, 705, 710, 780 | 48, 61, 87, 107, 119, 157, 187, 391, 422, 518, 547, 551, 571, 587, 607, 615, 641, 659, 693, 702, 779 |

With a break of under 0.5 cm⁻¹ taken as none, the widest band in which ε is under −1 is 645.1–656.4 cm⁻¹ along x, 621.7–630.1 cm⁻¹ along y and 696.2–704.6 cm⁻¹ along z. Such a band can end within 1 cm⁻¹ of a mode, and so at a crossing that the table leaves out.

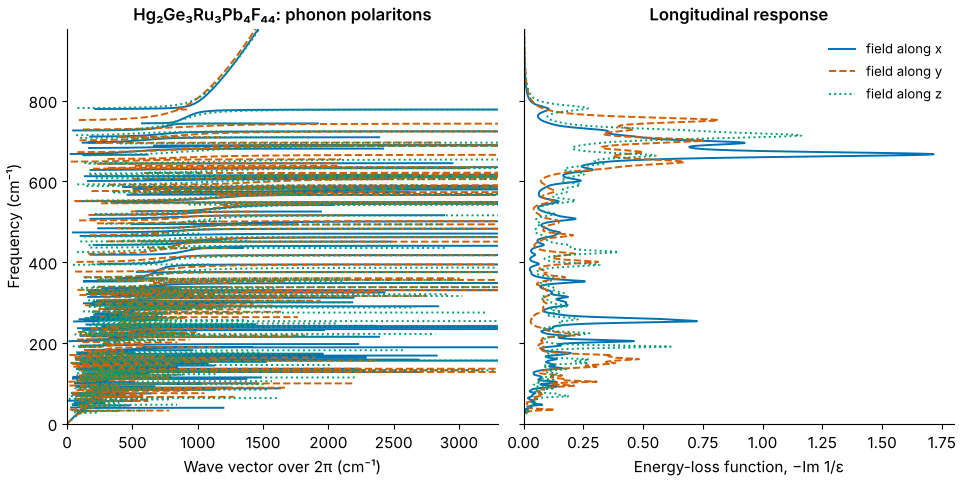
Left: the dispersion of light in polymorph F1 of Hg2Ge3Ru3Pb4F44, without damping, for a field along each Cartesian axis. No wave travels where a curve is missing. Right: the energy-loss function with the assumed widths, which peaks at the longitudinal frequencies.

The widest ranges over which it is hyperbolic without a break, on a grid with steps of 0.16 cm⁻¹, are 614–680, 688–719 and 585–602 cm⁻¹.
